# Photoelasticity: LaYb2Ge3F19, polymorph F2

The nominal charges in LaYb2Ge3F19 are La +3, Yb +2, Ge +4 and F -1.

The state of this polymorph that was run is F2-1.

The modes are from r²SCAN+rVV10 with a Hubbard U of 3.33 eV on Yb, and the response to a field from HSE06, in our DFT code. The log of the vibrations tells of the spins and the U.

A strain changes the refractive indices. The photoelastic tensor p is the slope of the inverse of ε∞ against the strain.

The relaxed cell was strained in each of the six ways, in both senses, with the atoms held at their fractional places. The stress in GPa, positive in tension, and the forces in eV/Å are from r²SCAN+rVV10 with a Hubbard U of 3.33 eV on Yb on a mesh of 5×5×3 k-points. ε∞ is from HSE06 on a mesh of 2×2×2. Shears are engineering strains, and tensors are listed as xx, yy, zz, yz, xz and xy. Our DFT code returned:

```
strain xx +1%
stress 2.4919 0.5692 0.5891 0.0063 0.0091 -0.1064
ε∞ 2.278855 2.291089 2.253756 -0.011116 0.005635 -0.019445
F1 -0.01377 -0.01897 0.01868
F2 -0.03589 0.00680 0.00014
F3 0.01909 -0.01238 -0.01776
F4 -0.08300 -0.00778 0.03585
F5 -0.02519 0.01489 0.01733
F6 0.06257 -0.00627 -0.00313
F7 -0.25663 0.08976 0.02823
F8 -0.00472 -0.00981 -0.00661
F9 0.01356 -0.01358 0.03891
F10 0.13367 0.05296 -0.02704
F11 -0.19904 0.03079 0.09566
F12 0.02899 0.01015 -0.01992
F13 -0.00241 -0.01715 -0.00600
F14 -0.03085 0.00312 -0.01182
F15 -0.00547 0.02215 0.05622
F16 0.19466 -0.04691 -0.02570
F17 0.21928 -0.03086 0.03143
F18 0.01895 0.01819 0.01006
F19 0.23203 0.02706 -0.10303
F20 -0.00243 -0.01219 0.01819
F21 -0.05190 0.02558 0.00828
F22 -0.02261 -0.01390 -0.01250
F23 -0.01013 -0.02198 -0.06403
F24 0.02764 0.02296 0.01067
F25 -0.21707 -0.00833 -0.04360
F26 -0.17686 0.00408 0.04365
F27 -0.07289 -0.02134 0.00858
F28 -0.00677 0.01468 -0.01908
F29 0.05480 0.02148 0.00019
F30 0.01988 0.01619 -0.02514
F31 -0.01094 0.01755 -0.03078
F32 0.03874 -0.01161 0.00268
F33 -0.07965 0.05374 -0.04522
F34 0.08809 -0.05449 0.01274
F35 0.29396 -0.01260 0.02688
F36 -0.05356 -0.00952 -0.03370
F37 -0.02597 0.00631 0.01976
F38 -0.00232 -0.01386 0.02480
Ge1 -0.01235 0.00563 -0.00104
Ge2 -0.24689 -0.02736 -0.01625
Ge3 -0.05964 0.01059 0.00995
Ge4 0.02101 -0.02120 -0.03666
Ge5 0.02509 -0.02604 -0.01389
Ge6 0.20720 0.01888 0.05689
La1 -0.00437 0.03490 -0.00846
La2 -0.05113 -0.01811 -0.00091
Yb1 0.03442 -0.03056 0.00983
Yb2 -0.01630 -0.01441 0.00140
Yb3 0.04622 -0.03528 -0.01323
Yb4 0.00095 -0.01198 -0.00149

strain xx -1%
stress -2.7024 -0.6018 -0.6095 -0.0132 -0.0090 0.1165
ε∞ 2.277811 2.305399 2.265970 -0.011204 0.005056 -0.019424
F1 0.01457 0.01926 -0.01803
F2 0.03834 -0.00584 0.00277
F3 -0.02029 0.01260 0.01888
F4 0.08827 0.01061 -0.04321
F5 0.02700 -0.01430 -0.01630
F6 -0.06708 0.00698 0.00668
F7 0.28344 -0.09955 -0.03211
F8 0.00442 0.01083 0.00730
F9 -0.01132 0.01549 -0.03830
F10 -0.15287 -0.06045 0.02889
F11 0.21596 -0.03620 -0.10690
F12 -0.02961 -0.01084 0.01784
F13 0.00271 0.01726 0.00547
F14 0.03277 -0.00334 0.01496
F15 0.00496 -0.02384 -0.05852
F16 -0.21418 0.05250 0.02840
F17 -0.23880 0.03470 -0.03535
F18 -0.01913 -0.01875 -0.01015
F19 -0.24871 -0.03138 0.11381
F20 0.00284 0.01224 -0.01713
F21 0.05251 -0.02572 -0.00764
F22 0.02313 0.01308 0.01355
F23 0.01194 0.02319 0.06596
F24 -0.02910 -0.02397 -0.00960
F25 0.23665 0.00925 0.04991
F26 0.19195 -0.00456 -0.04917
F27 0.07245 0.02113 -0.00856
F28 0.00652 -0.01420 0.02052
F29 -0.05442 -0.02328 -0.00036
F30 -0.01969 -0.01628 0.02427
F31 0.01102 -0.01739 0.02917
F32 -0.04037 0.00924 -0.00319
F33 0.09302 -0.05943 0.05067
F34 -0.08881 0.05566 -0.01387
F35 -0.32044 0.01447 -0.03067
F36 0.05678 0.01010 0.03246
F37 0.02632 -0.00403 -0.02156
F38 0.00277 0.01438 -0.02404
Ge1 0.01410 -0.00641 0.00368
Ge2 0.27268 0.02701 0.01437
Ge3 0.06019 -0.00768 -0.00980
Ge4 -0.02004 0.02343 0.03926
Ge5 -0.02691 0.02769 0.01572
Ge6 -0.22838 -0.02154 -0.06292
La1 0.00216 -0.03107 0.00821
La2 0.04720 0.02381 0.00562
Yb1 -0.04050 0.03905 -0.01134
Yb2 0.01541 0.00864 -0.00526
Yb3 -0.04348 0.03967 0.01453
Yb4 0.00205 0.00774 0.00107

strain yy +1%
stress 0.5675 2.5047 0.5134 0.0687 -0.0181 0.0829
ε∞ 2.271515 2.297579 2.254344 -0.010587 0.005441 -0.019134
F1 0.00842 -0.04514 0.02188
F2 -0.01518 0.06945 0.03113
F3 0.00156 -0.21286 -0.04731
F4 -0.01352 0.01671 -0.00725
F5 -0.01332 0.22654 0.09479
F6 0.00083 0.01226 -0.00881
F7 -0.01671 0.03406 0.00304
F8 0.00065 -0.07785 -0.07663
F9 0.02249 -0.02434 0.01633
F10 -0.01768 0.03071 0.00638
F11 -0.02089 0.02203 0.01381
F12 -0.00002 0.03275 -0.02395
F13 0.00327 -0.19643 -0.08213
F14 -0.00591 -0.00680 0.00519
F15 -0.02464 0.02418 0.07343
F16 0.00019 -0.04263 -0.00553
F17 0.01420 -0.03279 0.01096
F18 0.00865 0.20448 0.03543
F19 0.01494 0.01038 -0.01474
F20 0.00885 -0.04927 0.03290
F21 -0.01252 0.03774 -0.00889
F22 -0.04741 -0.23197 -0.06879
F23 0.02182 0.02114 -0.08570
F24 0.01948 0.19615 0.06858
F25 -0.01476 -0.01821 -0.00922
F26 -0.02212 -0.00025 0.00430
F27 -0.11226 0.04299 0.06334
F28 0.00014 0.02343 -0.01247
F29 0.09856 -0.06483 0.04450
F30 0.00214 0.03498 -0.02624
F31 0.00616 0.03137 -0.05122
F32 0.01545 -0.22381 -0.02768
F33 0.00221 0.02247 -0.00054
F34 0.04430 -0.04507 0.00428
F35 0.02584 -0.00786 0.00786
F36 0.00325 0.01927 -0.01815
F37 -0.05175 0.21842 0.06149
F38 -0.00208 -0.05772 0.02506
Ge1 0.00889 -0.02376 -0.01289
Ge2 -0.03726 -0.17738 -0.02928
Ge3 0.00707 -0.00241 -0.01962
Ge4 0.00911 0.02111 0.02986
Ge5 -0.02776 0.04215 -0.01329
Ge6 0.02940 0.16410 0.07800
La1 -0.00380 0.03623 0.04493
La2 -0.01565 0.05401 -0.03069
Yb1 0.03325 -0.01917 -0.06431
Yb2 0.02892 -0.05190 0.03044
Yb3 -0.00931 0.01584 -0.05633
Yb4 0.04453 -0.05250 -0.00626

strain yy -1%
stress -0.6036 -2.7143 -0.5313 -0.0857 0.0207 -0.0958
ε∞ 2.285056 2.299119 2.265328 -0.011714 0.005276 -0.019714
F1 -0.00864 0.04650 -0.02077
F2 0.01543 -0.07256 -0.03160
F3 -0.00226 0.23361 0.05433
F4 0.01255 -0.01710 0.00603
F5 0.01473 -0.24718 -0.10408
F6 -0.00034 -0.01341 0.01045
F7 0.01699 -0.03397 -0.00403
F8 -0.00127 0.08654 0.08767
F9 -0.02188 0.02678 -0.01639
F10 0.01999 -0.03305 -0.00658
F11 0.02180 -0.02407 -0.01300
F12 0.00069 -0.03380 0.02318
F13 -0.00287 0.21205 0.09126
F14 0.00536 0.00700 -0.00564
F15 0.02661 -0.02622 -0.07749
F16 0.00076 0.04271 0.00504
F17 -0.01374 0.03333 -0.01083
F18 -0.00934 -0.22065 -0.04051
F19 -0.01432 -0.01120 0.01388
F20 -0.00867 0.04986 -0.03235
F21 0.01028 -0.03537 0.01008
F22 0.05308 0.24700 0.07846
F23 -0.02116 -0.02431 0.08999
F24 -0.02265 -0.21134 -0.07530
F25 0.01461 0.01857 0.00987
F26 0.02317 -0.00002 -0.00505
F27 0.12351 -0.05453 -0.07078
F28 -0.00097 -0.02243 0.01302
F29 -0.11050 0.07819 -0.04943
F30 -0.00067 -0.03512 0.02459
F31 -0.00762 -0.03044 0.04912
F32 -0.01689 0.24683 0.03033
F33 -0.00221 -0.02123 -0.00083
F34 -0.04444 0.04423 -0.00369
F35 -0.02563 0.00901 -0.00770
F36 -0.00277 -0.01980 0.01632
F37 0.05654 -0.24076 -0.07101
F38 0.00269 0.05932 -0.02493
Ge1 -0.00894 0.02339 0.01268
Ge2 0.03927 0.18724 0.02637
Ge3 -0.01137 0.00292 0.02386
Ge4 -0.01078 -0.02238 -0.03103
Ge5 0.02824 -0.04386 0.01677
Ge6 -0.03014 -0.18313 -0.08666
La1 0.00166 -0.02787 -0.04889
La2 0.01364 -0.04965 0.03354
Yb1 -0.03714 0.02256 0.06878
Yb2 -0.02974 0.04649 -0.03322
Yb3 0.01117 -0.01872 0.06591
Yb4 -0.04579 0.05001 0.01026

strain zz +1%
stress 0.5783 0.5073 2.4762 -0.0393 0.0581 -0.0653
ε∞ 2.272042 2.292188 2.259621 -0.011597 0.005586 -0.019251
F1 -0.01087 -0.08176 0.15231
F2 -0.03331 0.05182 0.12335
F3 0.00394 -0.04033 -0.03562
F4 -0.03179 -0.00176 -0.01676
F5 -0.00194 0.03745 0.06383
F6 0.02949 0.00538 0.04423
F7 -0.02432 0.01226 0.01330
F8 0.01211 0.00752 -0.06064
F9 0.05945 -0.04891 0.21664
F10 -0.02128 0.02362 -0.00897
F11 -0.03950 0.00544 0.06302
F12 0.02758 0.03501 -0.23355
F13 -0.00316 -0.02971 -0.02820
F14 -0.02190 0.00591 0.03943
F15 -0.01546 0.02665 0.11872
F16 0.04143 -0.00761 -0.00989
F17 0.02455 -0.00609 0.00103
F18 -0.00083 0.01819 0.01679
F19 0.04852 0.01443 -0.06502
F20 -0.00827 -0.09357 0.19875
F21 -0.00957 0.00877 -0.02790
F22 -0.01172 -0.03908 -0.03550
F23 0.00495 0.00412 -0.09508
F24 0.00964 0.01943 0.03224
F25 -0.02125 -0.00292 -0.03726
F26 -0.01447 0.00430 0.02328
F27 -0.01004 -0.00763 0.02076
F28 0.00395 0.03501 -0.02934
F29 0.00202 -0.00549 0.01355
F30 0.03565 0.08539 -0.27558
F31 -0.01146 0.07104 -0.32793
F32 -0.00144 -0.03613 -0.01795
F33 0.00654 0.01296 -0.02495
F34 0.07917 -0.06521 -0.04910
F35 0.01844 0.01164 0.02074
F36 -0.06143 0.01940 -0.21656
F37 -0.00846 0.04263 0.03459
F38 -0.02206 -0.05238 0.25578
Ge1 0.02017 0.01265 0.00259
Ge2 -0.04080 -0.09910 -0.16132
Ge3 0.00261 0.01432 0.01735
Ge4 -0.02593 -0.02426 0.00801
Ge5 0.01212 -0.02837 0.04598
Ge6 -0.00934 0.00924 0.18713
La1 0.03973 0.04728 -0.04589
La2 -0.02116 0.01834 0.03557
Yb1 -0.09171 0.03737 -0.03480
Yb2 -0.02391 -0.02720 0.01536
Yb3 0.09623 0.02755 -0.00789
Yb4 0.01911 -0.02763 0.08140

strain zz -1%
stress -0.6207 -0.5376 -2.6608 0.0409 -0.0654 0.0731
ε∞ 2.284538 2.304306 2.260219 -0.010719 0.005125 -0.019609
F1 0.01148 0.09262 -0.16178
F2 0.03546 -0.05710 -0.13215
F3 -0.00430 0.04283 0.03726
F4 0.03034 0.00092 0.02105
F5 0.00182 -0.03767 -0.06413
F6 -0.02900 -0.00730 -0.05413
F7 0.02558 -0.01215 -0.01490
F8 -0.01355 -0.00836 0.06273
F9 -0.06292 0.05554 -0.23242
F10 0.02218 -0.02681 0.00938
F11 0.04081 -0.00585 -0.06299
F12 -0.03012 -0.03980 0.25476
F13 0.00356 0.02956 0.02768
F14 0.01959 -0.00624 -0.04796
F15 0.01537 -0.02826 -0.12204
F16 -0.04281 0.00688 0.00925
F17 -0.02441 0.00546 0.00055
F18 0.00114 -0.01858 -0.01684
F19 -0.04891 -0.01562 0.06577
F20 0.01020 0.10376 -0.21266
F21 0.01172 -0.01271 0.02216
F22 0.01111 0.03874 0.03687
F23 -0.00366 -0.00575 0.09616
F24 -0.00994 -0.02015 -0.03110
F25 0.02135 0.00199 0.03920
F26 0.01500 -0.00480 -0.02397
F27 0.00849 0.00668 -0.02103
F28 -0.00587 -0.03797 0.04238
F29 -0.00147 0.00629 -0.01407
F30 -0.03818 -0.09592 0.29508
F31 0.01221 -0.07867 0.35489
F32 0.00200 0.03693 0.01855
F33 -0.00692 -0.01294 0.02481
F34 -0.08584 0.07140 0.06115
F35 -0.01754 -0.01151 -0.02191
F36 0.06836 -0.02101 0.22620
F37 0.00921 -0.04323 -0.03651
F38 0.02454 0.05865 -0.27900
Ge1 -0.02357 -0.01581 -0.00512
Ge2 0.04388 0.10589 0.17045
Ge3 -0.00550 -0.01547 -0.01844
Ge4 0.02921 0.02718 -0.01137
Ge5 -0.01451 0.03293 -0.04628
Ge6 0.01279 -0.00766 -0.20554
La1 -0.04973 -0.04921 0.04982
La2 0.02261 -0.01509 -0.03163
Yb1 0.09335 -0.03446 0.03994
Yb2 0.02799 0.02484 -0.02162
Yb3 -0.09528 -0.03073 0.00899
Yb4 -0.01731 0.02773 -0.08549

strain yz +2%
stress 0.0110 0.1330 -0.1017 0.8861 -0.0458 -0.0213
ε∞ 2.280758 2.300935 2.258208 -0.005926 0.007119 -0.018863
F1 0.01145 0.06273 -0.12358
F2 -0.00410 0.10577 0.12104
F3 0.00152 -0.06006 -0.09618
F4 0.00382 -0.01498 0.02696
F5 0.02596 0.15124 0.10662
F6 0.00555 -0.02321 0.01713
F7 -0.00452 -0.00342 0.03599
F8 -0.00459 -0.09741 0.00615
F9 0.00390 0.05940 -0.06996
F10 -0.01495 0.01544 0.04130
F11 0.00086 0.04318 0.02567
F12 0.00714 -0.08066 0.07295
F13 0.00454 -0.09018 -0.09905
F14 -0.01187 0.00924 -0.00771
F15 -0.01787 0.09178 0.01275
F16 0.02367 -0.00340 -0.03058
F17 0.00060 0.01613 -0.03151
F18 -0.00764 0.05184 0.06520
F19 -0.01680 -0.03553 0.03253
F20 0.00833 0.10168 -0.14195
F21 -0.02301 -0.00756 0.03351
F22 -0.02417 -0.12800 -0.10020
F23 0.04223 -0.10159 0.02817
F24 0.00233 0.07641 0.06948
F25 0.02345 -0.02956 -0.00719
F26 -0.02169 0.01362 0.01873
F27 -0.00445 0.07742 -0.00758
F28 0.00348 -0.02005 0.04917
F29 -0.00614 0.01638 -0.01430
F30 -0.01359 -0.08857 0.10149
F31 0.00537 -0.11259 0.14718
F32 -0.01071 -0.03523 -0.09358
F33 -0.01196 0.01916 0.01780
F34 -0.00886 0.00586 -0.08995
F35 0.00586 0.00977 0.02244
F36 -0.00989 -0.05930 0.02536
F37 -0.00574 0.07292 0.10003
F38 -0.00697 0.07458 -0.07286
Ge1 0.00375 0.01597 -0.02459
Ge2 -0.00902 -0.11683 -0.17048
Ge3 0.03727 -0.03123 0.00111
Ge4 0.01084 0.05753 -0.08081
Ge5 0.00128 -0.02586 -0.01401
Ge6 0.01908 0.10425 -0.00218
La1 -0.01423 0.01538 0.00351
La2 0.05704 -0.02884 -0.01196
Yb1 0.00826 -0.04592 0.02100
Yb2 -0.04582 0.07112 0.01408
Yb3 -0.02278 -0.06745 0.04569
Yb4 0.00377 -0.03139 0.02715

strain yz -2%
stress -0.0270 -0.1734 0.0565 -0.8965 0.0453 0.0299
ε∞ 2.278728 2.295783 2.261934 -0.016870 0.004108 -0.020181
F1 -0.01227 -0.06089 0.12057
F2 0.00394 -0.11773 -0.13950
F3 -0.00089 0.06792 0.09827
F4 -0.00708 0.01380 -0.02369
F5 -0.02581 -0.16080 -0.11092
F6 -0.00574 0.02494 -0.01651
F7 0.00379 0.00359 -0.03564
F8 0.00427 0.10184 0.00102
F9 -0.00654 -0.05691 0.07128
F10 0.01598 -0.01846 -0.04481
F11 -0.00261 -0.04515 -0.02360
F12 -0.00697 0.07904 -0.06876
F13 -0.00376 0.09642 0.09997
F14 0.01141 -0.00816 0.00608
F15 0.01928 -0.09337 -0.01459
F16 -0.02054 0.00688 0.02966
F17 0.00199 -0.01481 0.03206
F18 0.00933 -0.05615 -0.06602
F19 0.01992 0.03581 -0.03526
F20 -0.01053 -0.09865 0.13357
F21 0.02652 -0.00023 -0.03618
F22 0.02602 0.13542 0.10170
F23 -0.03952 0.09625 -0.02340
F24 -0.00369 -0.08117 -0.07031
F25 -0.02552 0.02907 0.00782
F26 0.02172 -0.01443 -0.01848
F27 0.00255 -0.08063 0.00586
F28 -0.00527 0.01720 -0.04614
F29 0.00753 -0.01634 0.01231
F30 0.01369 0.08686 -0.09613
F31 -0.00544 0.11128 -0.13740
F32 0.01149 0.03881 0.09545
F33 0.01031 -0.01837 -0.01624
F34 0.00803 -0.00842 0.09460
F35 -0.00271 -0.00929 -0.02421
F36 0.01272 0.05714 -0.02395
F37 0.00456 -0.08183 -0.10331
F38 0.00799 -0.07103 0.07106
Ge1 -0.00354 -0.01988 0.02630
Ge2 0.01433 0.13143 0.19098
Ge3 -0.03888 0.03168 0.00303
Ge4 -0.01199 -0.05224 0.07782
Ge5 -0.00221 0.03125 0.01494
Ge6 -0.01797 -0.11273 -0.00885
La1 0.01915 -0.02302 -0.00066
La2 -0.05048 0.01851 0.01051
Yb1 -0.01102 0.05230 -0.00756
Yb2 0.03615 -0.06214 -0.02193
Yb3 0.02573 0.06951 -0.04748
Yb4 -0.01743 0.04590 -0.04333

strain xz +2%
stress -0.0047 -0.0446 0.0879 -0.0466 1.0977 0.0202
ε∞ 2.278852 2.298757 2.259591 -0.009683 0.009743 -0.019546
F1 0.06084 0.01275 -0.02957
F2 -0.00408 0.02217 0.00188
F3 -0.04034 -0.00422 0.01197
F4 0.10744 0.01771 -0.06952
F5 0.02676 0.00344 -0.00490
F6 -0.08076 -0.00320 0.03827
F7 0.05200 0.01928 -0.08099
F8 -0.01200 0.00682 0.03034
F9 0.08197 -0.00541 0.10554
F10 -0.06523 -0.00899 -0.00698
F11 0.18970 0.00196 -0.12058
F12 -0.05991 0.00894 0.03058
F13 -0.01053 -0.00070 -0.01273
F14 -0.03165 -0.00922 -0.04093
F15 0.08024 -0.02247 -0.01938
F16 -0.04963 0.00544 0.09892
F17 0.07546 -0.00084 0.07432
F18 0.02058 -0.03068 -0.00383
F19 -0.18309 -0.00990 0.13258
F20 0.06383 -0.00606 0.00438
F21 0.02164 -0.03404 -0.03058
F22 -0.04232 -0.00923 -0.02598
F23 -0.06475 0.03330 -0.01059
F24 0.02505 0.01104 0.01550
F25 -0.06942 0.01564 -0.05883
F26 0.06107 -0.01371 -0.05625
F27 0.00751 -0.00125 -0.02144
F28 -0.01073 -0.01528 0.02395
F29 -0.01617 -0.00242 0.01012
F30 -0.08158 -0.01800 0.04823
F31 -0.08387 0.01074 -0.03539
F32 0.01124 0.00384 0.01547
F33 -0.07366 -0.01560 -0.00322
F34 0.02044 -0.01444 0.13216
F35 0.01793 -0.00805 0.05658
F36 -0.08521 -0.00365 -0.10738
F37 0.03402 0.00023 -0.02016
F38 0.07111 0.01455 -0.03270
Ge1 0.01205 -0.01652 0.07720
Ge2 -0.03831 -0.04118 -0.14175
Ge3 0.01533 0.01976 -0.01805
Ge4 -0.03868 0.04948 -0.02933
Ge5 -0.03906 0.00473 0.05043
Ge6 0.07464 0.01809 -0.01771
La1 -0.01064 -0.01758 0.16058
La2 0.01973 0.03086 -0.02679
Yb1 0.12659 0.02623 -0.13280
Yb2 -0.03686 -0.00142 -0.11013
Yb3 -0.02541 -0.04102 0.18030
Yb4 -0.02328 0.01807 -0.03081

strain xz -2%
stress -0.0412 0.0318 -0.1583 0.0457 -1.1010 -0.0122
ε∞ 2.278247 2.298088 2.260422 -0.012814 0.001133 -0.019539
F1 -0.05811 -0.01092 0.02961
F2 0.01551 -0.02271 0.00451
F3 0.03759 0.00296 -0.01204
F4 -0.09231 -0.01428 0.06332
F5 -0.02466 -0.00041 0.00620
F6 0.06689 0.00513 -0.03062
F7 -0.05024 -0.02071 0.07926
F8 0.01247 -0.00634 -0.02876
F9 -0.08067 0.01199 -0.11344
F10 0.06358 0.00775 0.01084
F11 -0.17791 -0.00466 0.11631
F12 0.05328 -0.00957 -0.03599
F13 0.01241 -0.00177 0.01029
F14 0.04354 0.00690 0.04118
F15 -0.07835 0.02186 0.01807
F16 0.04559 -0.00594 -0.09727
F17 -0.08083 0.00056 -0.07486
F18 -0.01931 0.03066 0.00319
F19 0.17196 0.00749 -0.12960
F20 -0.06020 0.00918 -0.00159
F21 -0.01726 0.03108 0.02859
F22 0.04074 0.00619 0.02591
F23 0.06745 -0.03573 0.01148
F24 -0.02573 -0.00934 -0.01229
F25 0.07082 -0.01563 0.05977
F26 -0.05645 0.01227 0.05428
F27 -0.00735 -0.00062 0.02214
F28 0.00842 0.01426 -0.02205
F29 0.01484 0.00301 -0.00910
F30 0.08194 0.01659 -0.04718
F31 0.08266 -0.01162 0.03507
F32 -0.01308 -0.00403 -0.01476
F33 0.07734 0.01574 0.00078
F34 -0.02747 0.01972 -0.13350
F35 -0.01747 0.00826 -0.05475
F36 0.09258 0.00336 0.11849
F37 -0.03377 0.00234 0.01940
F38 -0.07273 -0.01052 0.03014
Ge1 -0.01015 0.01634 -0.07881
Ge2 0.03471 0.04245 0.14395
Ge3 -0.01752 -0.01852 0.02375
Ge4 0.03662 -0.04879 0.02922
Ge5 0.03815 -0.00383 -0.04415
Ge6 -0.07692 -0.02065 0.01293
La1 0.01463 0.01568 -0.15947
La2 -0.02199 -0.03696 0.00946
Yb1 -0.10928 -0.03302 0.12163
Yb2 0.03937 0.00853 0.12680
Yb3 -0.00415 0.03457 -0.17837
Yb4 0.01084 -0.00830 0.02201

strain xy +2%
stress -0.2506 0.1502 -0.1416 -0.0307 0.0185 1.1120
ε∞ 2.277798 2.297612 2.259900 -0.011128 0.005288 -0.015459
F1 -0.04593 0.01726 0.00564
F2 0.00069 0.01152 0.00946
F3 -0.03936 -0.01887 -0.01232
F4 -0.01230 -0.00354 0.01812
F5 0.05076 0.00906 0.03266
F6 -0.00845 -0.00339 -0.01334
F7 0.11626 -0.05908 0.00168
F8 -0.01897 -0.01686 -0.00670
F9 -0.03849 0.04634 -0.00751
F10 0.01915 -0.02195 -0.01247
F11 0.05145 -0.07544 0.00378
F12 0.01058 -0.00324 -0.00109
F13 -0.07819 0.01203 0.00732
F14 0.01755 0.00640 -0.00964
F15 0.05272 -0.06071 -0.06128
F16 -0.05476 0.01838 0.01108
F17 -0.03302 0.04634 0.01335
F18 0.05851 0.00396 -0.00497
F19 0.01834 0.04674 0.00556
F20 -0.03209 0.02728 0.00481
F21 0.05106 -0.02943 -0.00854
F22 -0.05457 -0.07551 -0.02144
F23 -0.03038 0.01168 0.09944
F24 0.06319 0.00936 -0.00034
F25 0.01401 -0.04571 0.01856
F26 0.03759 -0.07064 -0.01534
F27 -0.03922 -0.19005 -0.00188
F28 0.02393 -0.00968 0.04861
F29 0.05619 0.18580 -0.00895
F30 0.03827 0.01106 0.00017
F31 0.03871 0.00015 0.02218
F32 -0.02813 -0.01647 -0.00836
F33 0.05007 -0.01321 -0.01237
F34 -0.08938 0.08743 -0.00494
F35 -0.05321 0.07401 -0.01580
F36 -0.01097 -0.01104 -0.00304
F37 0.03115 -0.02902 0.01617
F38 -0.03434 -0.00907 -0.00686
Ge1 0.07866 0.04964 0.03182
Ge2 0.00812 -0.08394 -0.03088
Ge3 0.04680 0.07772 0.00284
Ge4 -0.08714 -0.01277 -0.00187
Ge5 -0.07704 -0.10069 -0.02074
Ge6 0.05928 0.07873 -0.01987
La1 0.10932 -0.05115 -0.05419
La2 0.02917 -0.09750 0.04686
Yb1 -0.05770 0.08602 0.06073
Yb2 -0.08243 0.09625 -0.06253
Yb3 -0.03443 -0.03577 -0.03062
Yb4 -0.09101 0.13157 -0.00295

strain xy -2%
stress 0.1943 -0.2064 0.1350 0.0213 -0.0143 -1.1033
ε∞ 2.279107 2.299130 2.259996 -0.011218 0.005447 -0.023353
F1 0.04431 -0.01723 -0.00273
F2 0.00090 -0.01023 -0.00801
F3 0.03528 0.01831 0.01558
F4 0.01289 0.00304 -0.02011
F5 -0.04772 -0.00651 -0.03685
F6 0.01009 0.00297 0.01336
F7 -0.11704 0.05552 -0.00405
F8 0.01670 0.01742 0.00964
F9 0.04119 -0.04546 0.00883
F10 -0.01085 0.01343 0.01303
F11 -0.05038 0.07436 -0.00604
F12 -0.00885 0.00393 -0.00293
F13 0.07790 -0.01132 -0.00712
F14 -0.01969 -0.00606 0.00868
F15 -0.04781 0.05429 0.05112
F16 0.05656 -0.01442 -0.01056
F17 0.03490 -0.04456 -0.01393
F18 -0.06018 -0.00654 0.00417
F19 -0.01353 -0.04709 -0.00558
F20 0.03262 -0.02816 -0.00055
F21 -0.04855 0.02721 0.01079
F22 0.05353 0.07661 0.02475
F23 0.02905 -0.01309 -0.08802
F24 -0.06336 -0.01271 0.00001
F25 -0.01560 0.04479 -0.01658
F26 -0.03557 0.07071 0.01522
F27 0.04761 0.20163 -0.00092
F28 -0.02254 0.01051 -0.04848
F29 -0.06694 -0.19924 0.00878
F30 -0.03563 -0.01096 -0.00418
F31 -0.03760 0.00073 -0.02571
F32 0.02299 0.01262 0.00996
F33 -0.05672 0.00332 0.01252
F34 0.08461 -0.08441 0.00322
F35 0.05455 -0.07309 0.01439
F36 0.00852 0.01149 -0.00186
F37 -0.02362 0.03461 -0.02099
F38 0.03266 0.00865 0.00970
Ge1 -0.08114 -0.05127 -0.03268
Ge2 -0.00894 0.08498 0.02899
Ge3 -0.04883 -0.07939 0.00018
Ge4 0.08694 0.01315 -0.00003
Ge5 0.07484 0.10580 0.02555
Ge6 -0.05792 -0.07844 0.01771
La1 -0.10548 0.02294 0.05217
La2 -0.01879 0.07828 -0.04035
Yb1 0.04630 -0.07418 -0.05096
Yb2 0.07505 -0.07132 0.05527
Yb3 0.04619 0.04138 0.03096
Yb4 0.07713 -0.10701 0.00462
```

For the strain xx, ε∞ xx has the slope (2.278855 − 2.277811)/0.02 = 0.0522. The slope of the inverse is −ε∞⁻¹ (slope) ε∞⁻¹. Here and for the indices, ε∞ is the unstrained one of the permittivity's run, from a mesh of 2×2×2, whose xx, yy, zz, yz, xz and xy are 2.2782, 2.2982, 2.2598, -0.0112, 0.0054, -0.0194. With the light's pairs xx, yy, zz, yz, xz and xy as rows and the strains as columns, and averaged over the symmetry, p with the atoms held is:

```
-0.010   0.130   0.120  -0.010  -0.003   0.006
 0.135   0.014   0.115  -0.025  -0.003   0.007
 0.120   0.107   0.006   0.018   0.004   0.000
 0.000  -0.010   0.009  -0.053  -0.015   0.000
-0.006  -0.002  -0.005  -0.015  -0.042   0.001
 0.001  -0.004  -0.001  -0.007   0.000  -0.038
```

The strain's forces shift the atoms by the inverse of the force constants times those forces, and the Raman tensors turn the shifts into a further change of ε∞, 4π/V times their product. That adds:

```
 0.222   0.102   0.107  -0.007  -0.010  -0.011
 0.082   0.185   0.097   0.023  -0.003  -0.001
 0.093   0.111   0.212  -0.010  -0.007  -0.010
 0.015  -0.012   0.015   0.019   0.010   0.006
 0.018  -0.007   0.016   0.009   0.023  -0.003
-0.008   0.001   0.001  -0.001   0.003   0.011
```

So the whole tensor is:

```
 0.212   0.232   0.227  -0.017  -0.013  -0.005
 0.217   0.199   0.212  -0.002  -0.006   0.006
 0.212   0.218   0.218   0.008  -0.003  -0.009
 0.015  -0.022   0.024  -0.034  -0.005   0.006
 0.012  -0.009   0.011  -0.006  -0.019  -0.003
-0.007  -0.003   0.000  -0.007   0.002  -0.026
```

The strain xx was repeated from a mesh of 3×3×2, which returned these values of ε∞ for its two senses:

```
2.280599 2.292969 2.253907 -0.011227 0.005604 -0.018686
2.279652 2.307313 2.266126 -0.011320 0.005024 -0.018655
```

Its largest entry is p₁₂ = 0.232. The tests of the frequencies move the ions' part by up to 0.0005, and an error of 0% in every Raman tensor, half of the largest change that the finer mesh made in a tensor's square, by up to 0.0009. That repeat moves its column by up to 0.0009. In quadrature, and rounded up, that is ±0.002. The cutoff and the size of the strains weren't tested.

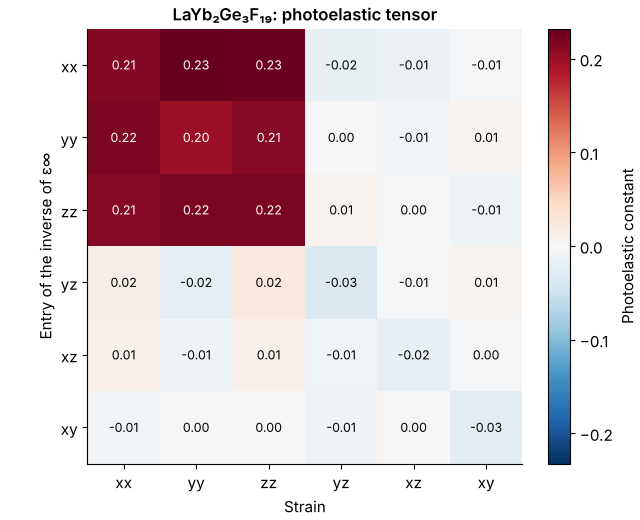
The photoelastic constants of polymorph F2 of LaYb2Ge3F19, with the atoms free: the change of each entry of the inverse of ε∞ for each strain.

The same stresses and forces give the elastic constants in GPa, with the atoms free:

```
111.6   25.7   23.3   -4.2    2.6   -2.3
 25.7  109.9    4.7   -5.4    1.3    8.8
 23.3    4.7  108.5    6.3    9.4   -4.9
 -4.2   -5.4    6.3   15.4   -6.0   -0.6
  2.6    1.3    9.4   -6.0   25.5    2.4
 -2.3    8.8   -4.9   -0.6    2.4   27.1
```

Their inverse gives the strains for a pressure of 1 GPa as -0.5622, -0.7457, -0.8083, 0.0756, 0.4097, 0.0128%. Through p, ε∞ then changes by 0.02506, 0.02348 and 0.02344 along x, y and z, and over 2n that is 0.00830, 0.00775 and 0.00780 in the index for each GPa.

Sound bends light in proportion to n⁶p²/ρv³. The density ρ is 5219 kg/m³, and the speed v of a compression along each axis, taken as √(C/ρ) with that axis's own constant, is 4624, 4589 and 4559 m/s. With the light's polarisation as rows and the sound's direction as columns, the figures in 10⁻¹⁵ s³/kg are:

```
1.03  1.26  1.23
1.11  0.96  1.10
1.01  1.09  1.11
```

That leaves out the coupling to shear waves along an axis of low symmetry.

The error bars are numerical, and rounded up. They leave out the functional's own error, which is usually the larger, and all effects of temperature.

```
Our DFT code, r²SCAN+rVV10+U with spin, the stress and forces of a strained cell: 50 atoms (P1 at rest), 5×5×3 k-points, 500 eV, 122 s (median of 12 runs) on one NVIDIA GB200 GPU
Our DFT code, HSE06 with spin, ε∞ of a strained cell: 50 atoms (P1 at rest), 2×2×2 k-points, 500 eV, 12.2 min (median of 12 runs) on one NVIDIA GB200 GPU
Our DFT code, HSE06 with spin, ε∞ of a strained cell, from a finer mesh: 50 atoms (P1 at rest), 3×3×2 k-points, 500 eV, 21.2 min (median of 2 runs) on one NVIDIA GB200 GPU
```
